# Phonon polaritons: Na3LiGa2Cu3Ag3I12, polymorph S123

The nominal charges in Na3LiGa2Cu3Ag3I12 are Na +1, Li +1, Ga +1, Cu +1, Ag +1 and I -1.

The modes are from r²SCAN+rVV10, and the response to a field from r²SCAN, in our DFT code.

Light and a polar vibration of the same frequency mix into a phonon polariton. Its wave vector is k = 2πν√ε(ν), where ε(ν) is ε∞ plus each mode's S/(ν₀² − ν²). The strengths S follow from the Born charges and the modes, and are printed in the log of the infrared spectrum.

With ε∞ of 5.790, 5.739 and 4.933 along x, y and z, and without damping, these give the following. A dash marks a negative permittivity, at which no wave travels. Only the diagonal is used, which is approximate in a crystal of this low symmetry.

| cm⁻¹ | ε xx | ε yy | ε zz | k/2π along x, y, z's fields (cm⁻¹) |
| --- | --- | --- | --- | --- |
| 5.4 | 41.63 | 65.32 | 11.78 | 35 44 19 |
| 10.4 | 228.94 | 132.02 | 30.94 | 157 119 58 |
| 15.4 | -21.02 | 30.01 | 7.71 | – 84 43 |
| 20.4 | 12.96 | -72.88 | 8.98 | 73 – 61 |
| 25.4 | 54.44 | -1.19 | 10.43 | 187 – 82 |
| 30.4 | 9.79 | -7.25 | 11.27 | 95 – 102 |
| 35.4 | 2.41 | -6.66 | 7.61 | 55 – 98 |
| 40.4 | 1.56 | 1.61 | 10.45 | 50 51 131 |
| 45.4 | 16.65 | 3.23 | 11.51 | 185 82 154 |
| 50.4 | 5.90 | 5.01 | 1.70 | 122 113 66 |
| 55.4 | 46.22 | 5.89 | 10.87 | 377 134 183 |
| 60.4 | -30.55 | 6.87 | 3.35 | – 158 111 |
| 65.4 | 15.25 | 7.26 | 11.01 | 255 176 217 |
| 70.4 | -10.04 | 11.62 | 14.64 | – 240 269 |
| 75.4 | 1.58 | 2.02 | 10.02 | 95 107 239 |
| 80.4 | 3.08 | -263.68 | 21.38 | 141 – 372 |
| 85.4 | 5.31 | 4.39 | 7.98 | 197 179 241 |
| 90.4 | 3.75 | -0.55 | 10.68 | 175 – 295 |
| 95.4 | 4.20 | 6.76 | 4.81 | 196 248 209 |
| 100.4 | 7.15 | 11.63 | 11.51 | 268 342 341 |
| 105.4 | 12.33 | 4.84 | 54.63 | 370 232 779 |
| 110.4 | 24.49 | 8.25 | 37.99 | 546 317 680 |
| 115.4 | 24.68 | 11.52 | 58.29 | 573 392 881 |
| 120.4 | 7.97 | 20.23 | -0.65 | 340 542 – |
| 125.4 | 12.99 | 99.83 | 3.79 | 452 1253 244 |
| 130.4 | 36.16 | 2.68 | 9.48 | 784 213 402 |
| 135.4 | 117.26 | 3.00 | -3.61 | 1466 234 – |
| 140.4 | -21.02 | 579.87 | 8.82 | – 3381 417 |
| 145.4 | 29.81 | 3.61 | 7.18 | 794 276 390 |
| 150.4 | -11.94 | 0.85 | -10.83 | – 138 – |
| 155.4 | -3.71 | 3.07 | 7.23 | – 272 418 |
| 160.4 | 1.08 | 4.29 | 45.67 | 167 332 1084 |
| 165.4 | -0.41 | 5.44 | 6.22 | – 386 413 |
| 170.4 | 0.51 | 6.95 | -61.44 | 121 449 – |
| 175.4 | 1.35 | 9.89 | -4.38 | 204 551 – |
| 180.4 | 1.90 | 24.13 | -0.58 | 248 886 – |
| 185.4 | 2.32 | -13.88 | 1.03 | 282 – 189 |
| 190.4 | 2.66 | -2.18 | 2.00 | 311 – 270 |
| 195.4 | 2.94 | 0.40 | 2.70 | 335 124 321 |
| 200.4 | 3.18 | 1.59 | 3.28 | 358 253 363 |
| 205.4 | 3.39 | 2.29 | 3.81 | 378 311 401 |
| 210.4 | 3.57 | 2.77 | 4.36 | 398 350 439 |
| 215.4 | 3.73 | 3.11 | 5.03 | 416 380 483 |
| 220.4 | 3.88 | 3.38 | 6.03 | 434 405 541 |
| 225.4 | 4.02 | 3.60 | 8.10 | 452 428 642 |
| 230.4 | 4.21 | 3.78 | 17.50 | 473 448 964 |
| 235.4 | 4.05 | 3.93 | -11.85 | 473 467 – |
| 240.4 | 4.23 | 4.06 | -1.36 | 494 484 – |
| 245.4 | 4.33 | 4.17 | 0.73 | 510 501 210 |
| 250.4 | 4.41 | 4.27 | 1.66 | 526 518 323 |
| 255.4 | 4.48 | 4.36 | 2.20 | 541 533 379 |
| 260.4 | 4.55 | 4.44 | 2.57 | 555 549 417 |
| 265.4 | 4.61 | 4.51 | 2.83 | 570 564 447 |
| 270.4 | 4.66 | 4.58 | 3.04 | 584 579 471 |
| 275.4 | 4.71 | 4.64 | 3.20 | 598 593 493 |
| 280.4 | 4.76 | 4.69 | 3.34 | 612 607 512 |
| 285.4 | 4.80 | 4.74 | 3.45 | 626 621 530 |
| 290.4 | 4.84 | 4.79 | 3.55 | 639 635 547 |
| 295.4 | 4.88 | 4.83 | 3.64 | 653 649 563 |
| 300.4 | 4.92 | 4.87 | 3.71 | 666 663 579 |

Where some of the whole tensor's principal values are negative and others positive the crystal is hyperbolic, and guides light on cones. These are the ranges over which the number of negative values stays the same, leaving out those narrower than 3 cm⁻¹:

| From (cm⁻¹) | To (cm⁻¹) | Signs |
| --- | --- | --- |
| 18 | 22 | one principal value negative |
| 22 | 25 | one principal value negative |
| 68 | 71 | one principal value negative |
| 117 | 120 | one principal value negative |
| 151 | 161 | one principal value negative |
| 163 | 167 | one principal value negative |
| 170 | 182 | one principal value negative |
| 183 | 194 | one principal value negative |
| 233 | 243 | one principal value negative |

A flat face binds a surface polariton near where ε rises through −1, and a small sphere resonates where it rises through −2. Taking each axis as if it were isotropic, and leaving out crossings that lie within 1 cm⁻¹ of a mode with strength along that axis:

| Axis | ε = −1 (cm⁻¹) | ε = −2 (cm⁻¹) |
| --- | --- | --- |
| x | 12, 74, 78, 112, 159, 164 | 12, 73, 112, 158, 162 |
| y | 15, 84, 104, 130, 139, 192 | 15, 38, 83, 103, 130, 138, 191 |
| z | 83, 107, 113, 163, 180, 241 | 83, 107, 113, 163, 178, 240 |

With a break of under 0.5 cm⁻¹ taken as none, the widest band in which ε is under −1 is 145.7–159.3 cm⁻¹ along x, 182.7–192.1 cm⁻¹ along y and 169.8–179.5 cm⁻¹ along z. Such a band can end within 1 cm⁻¹ of a mode, and so at a crossing that the table leaves out.

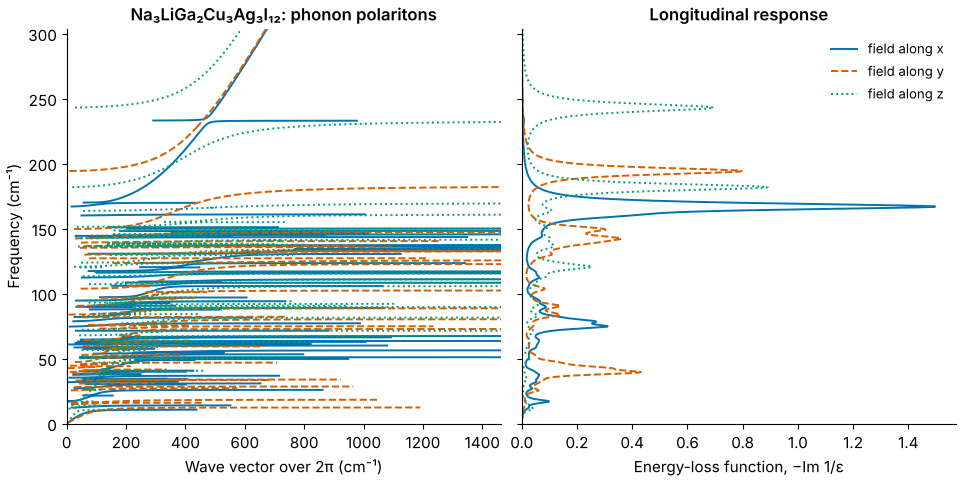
Left: the dispersion of light in polymorph S123 of Na3LiGa2Cu3Ag3I12, without damping, for a field along each Cartesian axis. No wave travels where a curve is missing. Right: the energy-loss function with the assumed widths, which peaks at the longitudinal frequencies.

The widest ranges over which it is hyperbolic without a break, on a grid with steps of 0.05 cm⁻¹, are 148–167, 170–182 and 183–194 cm⁻¹.
